# The statistical mechanics of GdMnSbO5

The nominal charges in GdMnSbO5 are Gd +3, Mn +2, Sb +5 and O -2. This works out the orderings within each of its polymorphs, which polymorph is lowest at each temperature, and whether it would split into other compounds. These energies come from a learned interatomic potential, not from DFT, and are for static structures at zero pressure. Heights are in meV per atom above the lowest state that the search found. A structure is given by its space group, its conventional cell in Å and degrees, and one atom of each site, with its Wyckoff position and fractional coordinates. Wave vectors and meshes refer to the primitive cell that was calculated, which isn't always the one printed. An atom's neighbours are those within 1.2 times the distance of its nearest, with each distance scaled by the two atoms' covalent radii, and any within the sum of those radii.

## Exchanges

The energy in eV to exchange two atoms and relax, from the cheapest to the dearest exchange tried:
In S1, in a cell of 64 atoms: Mn with Sb, 2.08 to 2.54; Mn with Gd, 0.93 to 1.14; Sb with Gd, 2.76 to 3.09.
In S2, in a cell of 64 atoms: Mn with Sb, 1.90 to 2.26; Mn with Gd, 0.95 to 1.42; Sb with Gd, 2.10 to 2.83.
In S3, in a cell of 64 atoms: Mn with Sb, 2.06 to 2.29; Mn with Gd, 1.09 to 1.40; Sb with Gd, 1.54 to 2.54.
In S4, in a cell of 48 atoms: Mn with Sb, 1.68 to 2.52; Mn with Gd, 0.77 to 0.89; Sb with Gd, 2.65 to 3.39.
In S5, in a cell of 64 atoms: Mn with Sb, 1.89 to 2.40; Mn with Gd, 0.53 to 1.00; Sb with Gd, 2.36 to 2.88.
In S7, in a cell of 64 atoms: Mn with Sb, 1.54 to 2.64; Mn with Gd, 0.16 to 1.15; Sb with Gd, 2.06 to 3.08.
In S13, in a cell of 64 atoms: Mn with Sb, 1.22 to 2.24; Mn with Gd, 0.37 to 0.91; Sb with Gd, 2.03 to 2.65.

## Framework F1

Framework F1 was taken from state S5. In its cell of 64 atoms, Mn and Gd share sites, which gives 12870 arrangements. With the shared sites taken as alike it has space group P2/c, and 8 symmetry operations map the cell on itself. Symmetry leaves 1654 distinct ones, and all were relaxed.

At 300 K, kT = 0.02585 eV. For F1, the 10 largest terms g exp(−ΔE/kT), with ΔE in eV for the cell of 64 atoms above its lowest ordering, and g the number of arrangements that an ordering stands for:
1 × exp(−0.0000/0.02585) = 1
4 × exp(−0.5151/0.02585) = 8.897e-09
8 × exp(−0.5332/0.02585) = 8.809e-09
4 × exp(−0.5443/0.02585) = 2.877e-09
2 × exp(−0.5988/0.02585) = 1.745e-10
8 × exp(−0.7447/0.02585) = 2.47e-12
8 × exp(−0.7636/0.02585) = 1.187e-12
8 × exp(−0.8201/0.02585) = 1.337e-13
8 × exp(−0.8315/0.02585) = 8.604e-14
8 × exp(−0.8465/0.02585) = 4.809e-14
The other 1644 orderings add 2.909e-14.
Z = 1, so F = −kT ln Z = 0.0000 eV for the cell, or 0.00 meV/atom. The mean ΔE is 0.0000 eV, so S = ln Z + ⟨ΔE⟩/kT = 0.000 + 0.000 = 0.000 k for the cell, against ln 12870 = 9.462 k for a random arrangement.

At 900 K, kT = 0.07756 eV. For F1, the 10 largest terms g exp(−ΔE/kT), with ΔE in eV for the cell of 64 atoms above its lowest ordering, and g the number of arrangements that an ordering stands for:
1 × exp(−0.0000/0.07756) = 1
8 × exp(−0.5332/0.07756) = 0.008261
4 × exp(−0.5151/0.07756) = 0.005221
4 × exp(−0.5443/0.07756) = 0.003584
2 × exp(−0.5988/0.07756) = 0.0008871
8 × exp(−0.7447/0.07756) = 0.0005407
8 × exp(−0.7636/0.07756) = 0.0004235
8 × exp(−0.8201/0.07756) = 0.0002045
8 × exp(−0.8315/0.07756) = 0.0001766
8 × exp(−0.8465/0.07756) = 0.0001455
The other 1644 orderings add 0.0005861.
Z = 1.02, so F = −kT ln Z = -0.0015 eV for the cell, or -0.02 meV/atom. The mean ΔE is 0.0111 eV, so S = ln Z + ⟨ΔE⟩/kT = 0.020 + 0.143 = 0.163 k for the cell, against ln 12870 = 9.462 k for a random arrangement.

For F1 against temperature: the mean energy and the free energy of the arrangements (meV/atom above the lowest state, without vibrations), their entropy and heat capacity (k per atom), the lowest ordering's share, and the Warren–Cowley parameters of nearest shared sites (Mn-Gd), which are negative where unlike neighbours are commoner than by chance. Where the atoms' sizes differ much, that shell can miss the longer bonds, and since the parameters are normalised by the overall composition they can then pass their usual bounds. An ordering's symmetry copies count as arrangements here. A random arrangement's entropy is 0.148 k per atom.
100 K: E +13.3, F +13.3, S 0.000, C 0.000, lowest 100%, α -0.08
200 K: E +13.3, F +13.3, S 0.000, C 0.000, lowest 100%, α -0.08
300 K: E +13.3, F +13.3, S 0.000, C 0.000, lowest 100%, α -0.08
450 K: E +13.3, F +13.3, S 0.000, C 0.000, lowest 100%, α -0.08
600 K: E +13.3, F +13.3, S 0.000, C 0.001, lowest 100%, α -0.08
750 K: E +13.3, F +13.3, S 0.001, C 0.005, lowest 100%, α -0.08
900 K: E +13.5, F +13.3, S 0.003, C 0.016, lowest 98%, α -0.08
1050 K: E +13.8, F +13.2, S 0.006, C 0.036, lowest 95%, α -0.08
1200 K: E +14.4, F +13.1, S 0.013, C 0.064, lowest 88%, α -0.08
1500 K: E +16.9, F +12.5, S 0.034, C 0.120, lowest 68%, α -0.09
1800 K: E +20.3, F +11.3, S 0.058, C 0.140, lowest 44%, α -0.10

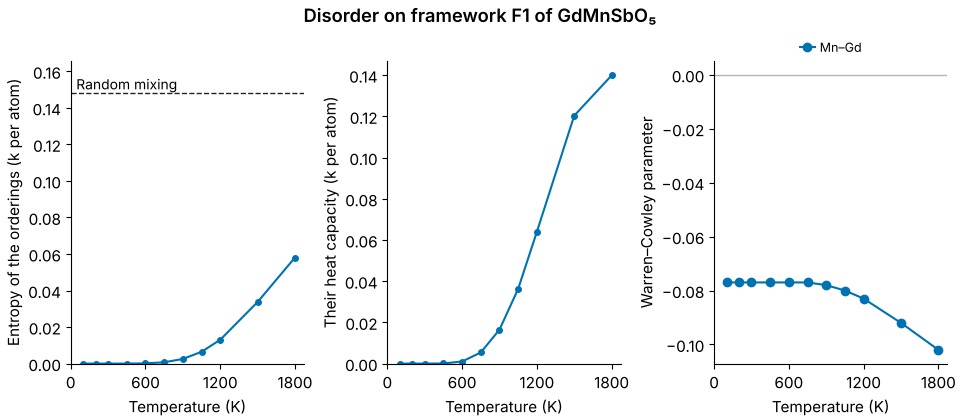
The orderings of framework F1 in equilibrium, without vibrations. Their entropy is 0.000 k per atom at 300 K and 0.003 at 900 K, against 0.148 for random mixing. A negative Warren–Cowley parameter means that unlike neighbours are commoner than by chance.

The lowest ordering of F1:
P2/c; a 10.272, b 5.320, c 7.275, α 90.0, β 102.7, γ 90.0
Gd 4g 0.827 0.512 0.270
Mn 4g 0.632 0.007 0.888
Sb 2b 0.500 0.500 0.000
Sb 2a 0.000 0.000 0.000
O 4g 0.590 0.195 0.620
O 4g 0.677 0.630 0.499
O 2e 0.000 0.173 0.750
O 4g 0.936 0.321 0.068
O 4g 0.820 0.863 0.908
O 2f 0.500 0.678 0.750
Gd has 7 O at 2.24–2.66 Å; Mn has 5 O at 2.05–2.30 Å; Sb has 6 O at 1.93–2.05 Å.
Volume 12.12 Å³/atom. Energy +13.3 meV/atom.

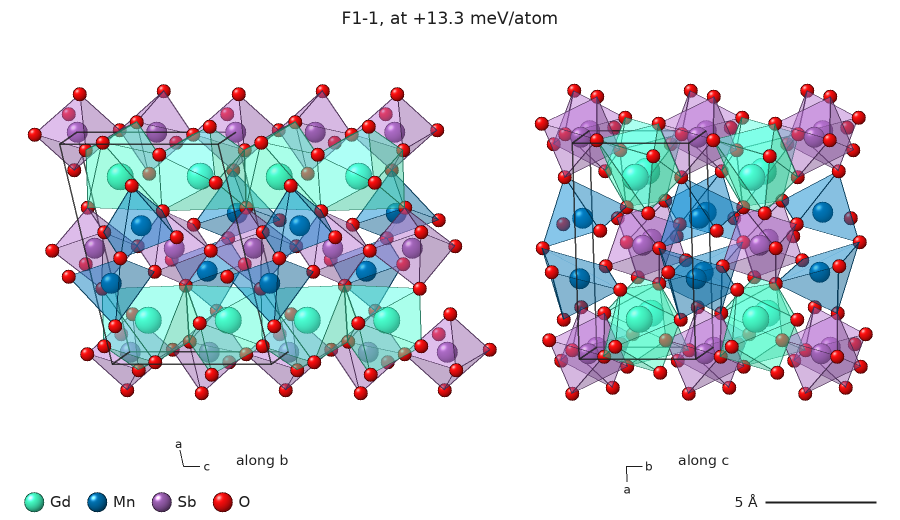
F1-1, at +13.3 meV/atom, seen along b (left) and along c (right), with its conventional cell outlined. Polyhedra are drawn round Gd, Mn and Sb.

The special quasirandom structure of F1, relaxed:
P1; a 8.992, b 9.036, c 11.020, α 73.4, β 74.4, γ 71.8
Gd 0.204 0.702 0.830
Gd 0.914 0.474 0.826
Gd 0.590 0.026 0.172
Gd 0.664 0.608 0.365
Gd 0.394 0.343 0.680
Gd 0.059 0.554 0.163
Gd 0.113 0.143 0.324
Gd 0.374 0.406 0.357
Mn 0.854 0.880 0.645
Mn 0.601 0.644 0.682
Mn 0.305 0.809 0.156
Mn 0.878 0.886 0.352
Mn 0.128 0.106 0.644
Mn 0.695 0.200 0.860
Mn 0.473 0.932 0.853
Mn 0.813 0.289 0.137
Sb 0.248 0.752 0.496
Sb 0.989 0.496 0.512
Sb 0.252 0.245 0.000
Sb 0.001 0.003 0.997
Sb 0.758 0.237 0.507
Sb 0.496 0.010 0.497
Sb 0.751 0.751 0.997
Sb 0.504 0.498 0.000
O 0.853 0.647 0.622
O 0.495 0.880 0.667
O 0.111 0.878 0.365
O 0.091 0.779 0.652
O 0.199 0.041 0.016
O 0.973 0.635 0.943
O 0.175 0.378 0.840
O 0.901 0.227 0.936
O 0.102 0.963 0.825
O 0.394 0.620 0.625
O 0.369 0.559 0.161
O 0.596 0.280 0.079
O 0.794 0.966 0.979
O 0.530 0.858 0.061
O 0.195 0.542 0.512
O 0.627 0.855 0.389
O 0.406 0.693 0.345
O 0.937 0.647 0.354
O 0.296 0.963 0.480
O 0.331 0.133 0.161
O 0.348 0.187 0.574
O 0.020 0.335 0.665
O 0.555 0.385 0.468
O 0.655 0.191 0.685
O 0.703 0.536 0.025
O 0.450 0.169 0.883
O 0.721 0.806 0.822
O 0.422 0.707 0.897
O 0.636 0.448 0.831
O 0.965 0.103 0.538
O 0.870 0.035 0.173
O 0.109 0.785 0.068
O 0.302 0.453 0.990
O 0.053 0.318 0.118
O 0.722 0.032 0.493
O 0.127 0.367 0.376
O 0.843 0.303 0.322
O 0.500 0.162 0.334
O 0.785 0.441 0.528
O 0.793 0.690 0.169
Gd has 5 to 7 O at 2.18–2.60 Å (uncounted ones from 2.64); Mn has 4 to 6 O at 2.03–2.42 Å; Sb has 6 O at 1.90–2.08 Å.
Volume 12.48 Å³/atom. Energy +48.2 meV/atom.

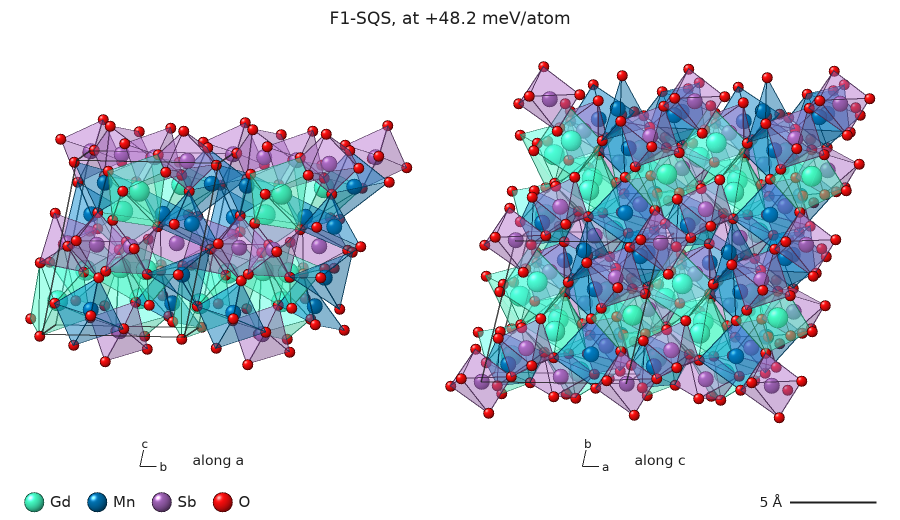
F1-SQS, at +48.2 meV/atom, seen along a (left) and along c (right), with its conventional cell outlined. Polyhedra are drawn round Gd, Mn and Sb.

## Framework F2

Framework F2 was taken from state S7. In its cell of 64 atoms, Mn and Gd share sites, which gives 12870 arrangements. With the shared sites taken as alike it has space group P21/c, and 8 symmetry operations map the cell on itself. Symmetry leaves 1638 distinct ones, and all were relaxed.

At 300 K, kT = 0.02585 eV. For F2, the 10 largest terms g exp(−ΔE/kT), with ΔE in eV for the cell of 64 atoms above its lowest ordering, and g the number of arrangements that an ordering stands for:
1 × exp(−0.0000/0.02585) = 1
8 × exp(−0.9281/0.02585) = 2.053e-15
8 × exp(−0.9738/0.02585) = 3.496e-16
8 × exp(−0.9960/0.02585) = 1.484e-16
8 × exp(−1.0479/0.02585) = 1.989e-17
8 × exp(−1.0531/0.02585) = 1.627e-17
8 × exp(−1.0705/0.02585) = 8.299e-18
8 × exp(−1.0927/0.02585) = 3.524e-18
8 × exp(−1.1429/0.02585) = 5.047e-19
8 × exp(−1.6154/0.02585) = 5.823e-27
The other 1628 orderings add 0.
Z = 1, so F = −kT ln Z = 0.0000 eV for the cell, or 0.00 meV/atom. The mean ΔE is 0.0000 eV, so S = ln Z + ⟨ΔE⟩/kT = 0.000 + 0.000 = 0.000 k for the cell, against ln 12870 = 9.462 k for a random arrangement.

At 900 K, kT = 0.07756 eV. For F2, the 10 largest terms g exp(−ΔE/kT), with ΔE in eV for the cell of 64 atoms above its lowest ordering, and g the number of arrangements that an ordering stands for:
1 × exp(−0.0000/0.07756) = 1
8 × exp(−0.9281/0.07756) = 5.083e-05
8 × exp(−0.9738/0.07756) = 2.818e-05
8 × exp(−0.9960/0.07756) = 2.118e-05
8 × exp(−1.0479/0.07756) = 1.084e-05
8 × exp(−1.0531/0.07756) = 1.014e-05
8 × exp(−1.0705/0.07756) = 8.098e-06
8 × exp(−1.0927/0.07756) = 6.087e-06
8 × exp(−1.1429/0.07756) = 3.185e-06
8 × exp(−1.6154/0.07756) = 7.196e-09
The other 1628 orderings add 5.1e-08.
Z = 1, so F = −kT ln Z = 0.0000 eV for the cell, or 0.00 meV/atom. The mean ΔE is 0.0001 eV, so S = ln Z + ⟨ΔE⟩/kT = 0.000 + 0.002 = 0.002 k for the cell, against ln 12870 = 9.462 k for a random arrangement.

For F2 against temperature: the mean energy and the free energy of the arrangements (meV/atom above the lowest state, without vibrations), their entropy and heat capacity (k per atom), the lowest ordering's share, and the Warren–Cowley parameters of nearest shared sites (Mn-Gd), which are negative where unlike neighbours are commoner than by chance. Where the atoms' sizes differ much, that shell can miss the longer bonds, and since the parameters are normalised by the overall composition they can then pass their usual bounds. An ordering's symmetry copies count as arrangements here. A random arrangement's entropy is 0.148 k per atom.
100 K: E 0.0, F 0.0, S 0.000, C 0.000, lowest 100%, α -0.71
200 K: E 0.0, F 0.0, S 0.000, C 0.000, lowest 100%, α -0.71
300 K: E 0.0, F 0.0, S 0.000, C 0.000, lowest 100%, α -0.71
450 K: E 0.0, F 0.0, S 0.000, C 0.000, lowest 100%, α -0.71
600 K: E 0.0, F 0.0, S 0.000, C 0.000, lowest 100%, α -0.71
750 K: E 0.0, F 0.0, S 0.000, C 0.000, lowest 100%, α -0.71
900 K: E 0.0, F 0.0, S 0.000, C 0.000, lowest 100%, α -0.71
1050 K: E 0.0, F 0.0, S 0.000, C 0.002, lowest 100%, α -0.71
1200 K: E +0.1, F 0.0, S 0.001, C 0.005, lowest 100%, α -0.71
1500 K: E +0.4, F 0.0, S 0.003, C 0.023, lowest 98%, α -0.71
1800 K: E +1.4, F -0.2, S 0.010, C 0.058, lowest 92%, α -0.69

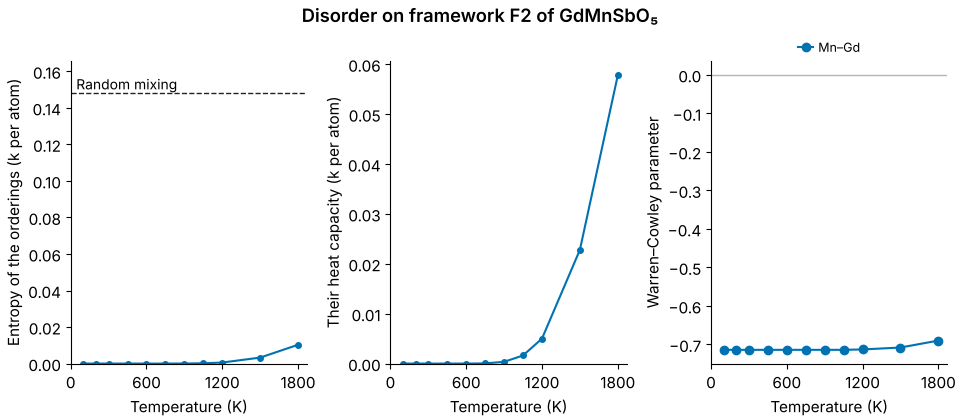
The orderings of framework F2 in equilibrium, without vibrations. Their entropy is 0.000 k per atom at 300 K and 0.000 at 900 K, against 0.148 for random mixing. A negative Warren–Cowley parameter means that unlike neighbours are commoner than by chance.

The lowest ordering of F2:
P21/c; a 5.395, b 5.674, c 13.524, α 90.0, β 112.1, γ 90.0
Gd 4e 0.227 0.764 0.748
Mn 4e 0.924 0.805 0.921
Sb 4e 0.406 0.183 0.407
O 4e 0.628 0.630 0.244
O 4e 0.746 0.332 0.429
O 4e 0.417 0.149 0.557
O 4e 0.078 0.976 0.361
O 4e 0.832 0.549 0.636
Gd has 8 O at 2.27–2.69 Å; Mn has 6 O at 2.10–2.36 Å; Sb has 6 O at 1.94–2.09 Å.
Volume 11.99 Å³/atom. Energy 0.0 meV/atom.

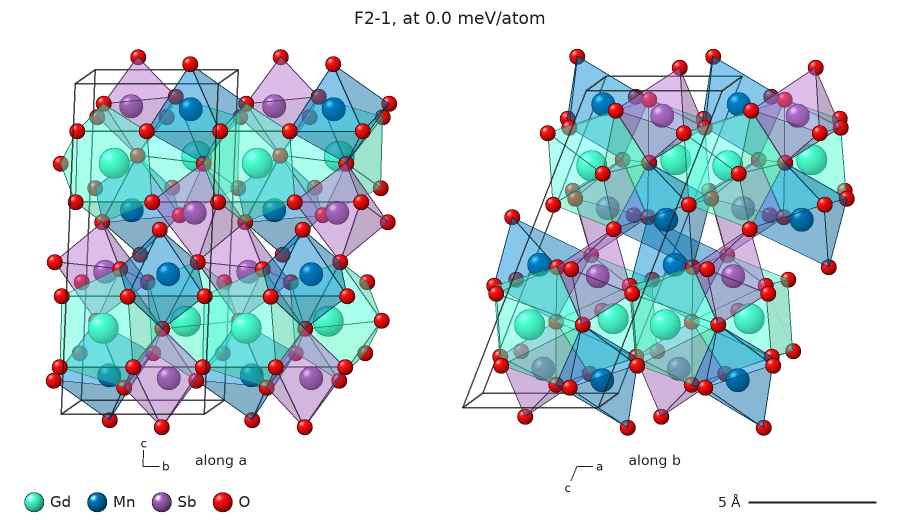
F2-1, at 0.0 meV/atom, seen along a (left) and along b (right), with its conventional cell outlined. Polyhedra are drawn round Gd, Mn and Sb.

The special quasirandom structure of F2, relaxed:
P1; a 7.771, b 7.826, c 12.982, α 88.9, β 89.6, γ 87.4
Gd 0.080 0.595 0.562
Gd 0.084 0.085 0.912
Gd 0.344 0.385 0.753
Gd 0.132 0.640 0.264
Gd 0.857 0.363 0.746
Gd 0.875 0.903 0.111
Gd 0.376 0.851 0.740
Gd 0.422 0.401 0.089
Mn 0.660 0.630 0.275
Mn 0.914 0.376 0.393
Mn 0.599 0.096 0.579
Mn 0.596 0.612 0.909
Mn 0.834 0.873 0.735
Mn 0.628 0.135 0.268
Mn 0.168 0.112 0.253
Mn 0.404 0.918 0.427
Sb 0.913 0.399 0.105
Sb 0.427 0.402 0.398
Sb 0.066 0.595 0.908
Sb 0.582 0.588 0.586
Sb 0.423 0.906 0.096
Sb 0.915 0.923 0.409
Sb 0.580 0.085 0.894
Sb 0.078 0.090 0.600
O 0.400 0.514 0.259
O 0.035 0.359 0.239
O 0.603 0.510 0.736
O 0.970 0.636 0.766
O 0.987 0.168 0.065
O 0.840 0.500 0.961
O 0.982 0.866 0.556
O 0.185 0.475 0.421
O 0.871 0.630 0.166
O 0.300 0.632 0.857
O 0.118 0.324 0.641
O 0.667 0.370 0.354
O 0.335 0.624 0.635
O 0.888 0.680 0.379
O 0.689 0.331 0.145
O 0.105 0.355 0.854
O 0.137 0.497 0.049
O 0.998 0.820 0.955
O 0.005 0.148 0.457
O 0.815 0.494 0.570
O 0.898 0.020 0.269
O 0.576 0.875 0.217
O 0.110 0.993 0.742
O 0.481 0.125 0.754
O 0.491 0.677 0.051
O 0.355 0.986 0.946
O 0.491 0.353 0.548
O 0.675 0.995 0.433
O 0.368 0.138 0.145
O 0.810 0.141 0.857
O 0.620 0.819 0.628
O 0.164 0.869 0.370
O 0.835 0.127 0.647
O 0.381 0.173 0.357
O 0.194 0.855 0.149
O 0.627 0.850 0.841
O 0.640 0.007 0.033
O 0.494 0.321 0.923
O 0.502 0.644 0.444
O 0.315 0.008 0.574
Gd has 5 to 7 O at 2.20–2.54 Å; Mn has 5 to 7 O at 2.00–2.59 Å (uncounted ones from 2.58); Sb has 6 O at 1.91–2.11 Å.
Volume 12.32 Å³/atom. Energy +50.4 meV/atom.

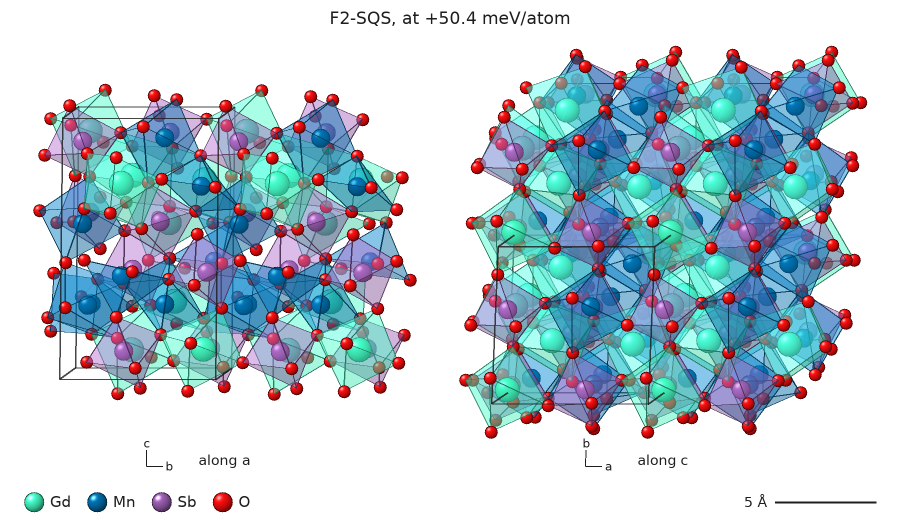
F2-SQS, at +50.4 meV/atom, seen along a (left) and along c (right), with its conventional cell outlined. Polyhedra are drawn round Gd, Mn and Sb.

## Framework F3

Framework F3 was taken from state S13. In its cell of 64 atoms, Mn and Gd share sites, which gives 12870 arrangements. With the shared sites taken as alike it has space group P2/c, and 4 symmetry operations map the cell on itself. 646 distinct ones were relaxed. A lattice cluster expansion proposed most of them, by importance sampling, but every energy is the potential's own. In 14 the atoms left the framework as they relaxed.

At 300 K, kT = 0.02585 eV. For F3, the 10 largest terms g exp(−ΔE/kT), with ΔE in eV for the cell of 64 atoms above its lowest ordering, and g the number of arrangements that an ordering stands for:
1.184 × exp(−0.0000/0.02585) = 1.184
1 × exp(−0.1609/0.02585) = 0.001982
2 × exp(−0.1802/0.02585) = 0.001881
2 × exp(−0.1825/0.02585) = 0.001721
4 × exp(−0.3597/0.02585) = 3.619e-06
4 × exp(−0.4926/0.02585) = 2.121e-08
4 × exp(−0.4929/0.02585) = 2.095e-08
4 × exp(−0.5313/0.02585) = 4.756e-09
4 × exp(−0.5323/0.02585) = 4.571e-09
4 × exp(−0.5990/0.02585) = 3.465e-10
The other 636 orderings add 9.755e-10.
Z = 1.19, so F = −kT ln Z = -0.0045 eV for the cell, or -0.07 meV/atom. The mean ΔE is 0.0008 eV, so S = ln Z + ⟨ΔE⟩/kT = 0.174 + 0.032 = 0.205 k for the cell, against ln 12870 = 9.462 k for a random arrangement.

At 900 K, kT = 0.07756 eV. For F3, the 10 largest terms g exp(−ΔE/kT), with ΔE in eV for the cell of 64 atoms above its lowest ordering, and g the number of arrangements that an ordering stands for:
1.184 × exp(−0.0000/0.07756) = 1.184
2 × exp(−0.1802/0.07756) = 0.196
2 × exp(−0.1825/0.07756) = 0.1902
1 × exp(−0.1609/0.07756) = 0.1256
4 × exp(−0.3597/0.07756) = 0.03869
4 × exp(−0.4926/0.07756) = 0.006976
4 × exp(−0.4929/0.07756) = 0.006947
4 × exp(−0.5313/0.07756) = 0.004238
4 × exp(−0.5323/0.07756) = 0.004182
4 × exp(−0.5990/0.07756) = 0.00177
The other 636 orderings add 0.01896.
Z = 1.778, so F = −kT ln Z = -0.0446 eV for the cell, or -0.70 meV/atom. The mean ΔE is 0.0732 eV, so S = ln Z + ⟨ΔE⟩/kT = 0.575 + 0.944 = 1.519 k for the cell, against ln 12870 = 9.462 k for a random arrangement.

For F3 against temperature: the mean energy and the free energy of the arrangements (meV/atom above the lowest state, without vibrations), their entropy and heat capacity (k per atom), the lowest ordering's share, and the Warren–Cowley parameters of nearest shared sites (Mn-Gd), which are negative where unlike neighbours are commoner than by chance. Where the atoms' sizes differ much, that shell can miss the longer bonds, and since the parameters are normalised by the overall composition they can then pass their usual bounds. An ordering's symmetry copies count as arrangements here. A random arrangement's entropy is 0.148 k per atom.
100 K: E +12.7, F +12.7, S 0.003, C 0.000, lowest 100%, α -0.62; 100% rests on samples worth 1 independent ones
200 K: E +12.7, F +12.7, S 0.003, C 0.000, lowest 100%, α -0.62; 100% rests on samples worth 1 independent ones
300 K: E +12.7, F +12.7, S 0.003, C 0.003, lowest 100%, α -0.62; 100% rests on samples worth 1 independent ones
450 K: E +12.8, F +12.6, S 0.006, C 0.014, lowest 96%, α -0.61; 96% rests on samples worth 1 independent ones
600 K: E +13.1, F +12.5, S 0.012, C 0.023, lowest 87%, α -0.58; 87% rests on samples worth 1 independent ones
750 K: E +13.4, F +12.3, S 0.017, C 0.030, lowest 77%, α -0.54; 77% rests on samples worth 1 independent ones
900 K: E +13.9, F +12.0, S 0.024, C 0.041, lowest 67%, α -0.50; 67% rests on samples worth 1 independent ones
1050 K: E +14.5, F +11.7, S 0.031, C 0.057, lowest 56%, α -0.47; 58% rests on samples worth 1 independent ones
1200 K: E +15.4, F +11.2, S 0.040, C 0.077, lowest 47%, α -0.43; 50% rests on samples worth 1 independent ones
1500 K: E +17.7, F +9.9, S 0.061, C 0.103, lowest 29%, α -0.37; 41% rests on samples worth 2 independent ones
1800 K: E +20.4, F +8.1, S 0.079, C 0.099, lowest 18%, α -0.32; 41% rests on samples worth 5 independent ones

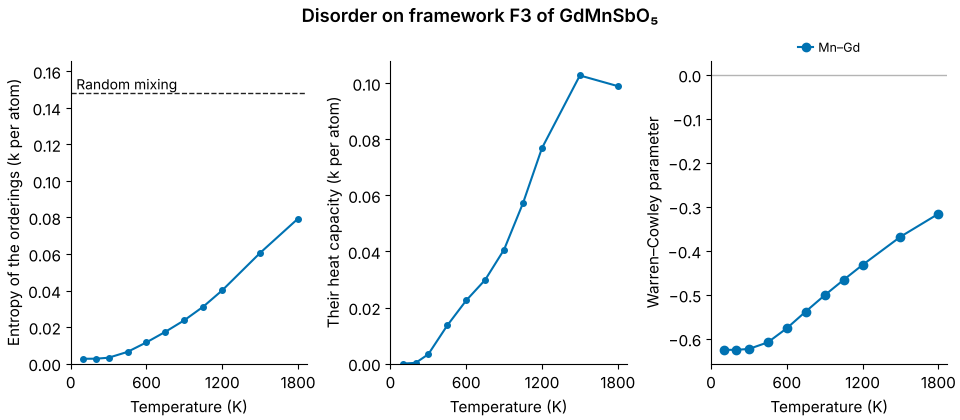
The orderings of framework F3 in equilibrium, without vibrations. Their entropy is 0.003 k per atom at 300 K and 0.024 at 900 K, against 0.148 for random mixing. A negative Warren–Cowley parameter means that unlike neighbours are commoner than by chance.

The lowest ordering of F3:
P-1; a 5.334, b 7.327, c 20.940, α 85.7, β 87.3, γ 86.3
Gd 2i 0.988 0.219 0.424
Gd 2i 0.513 0.532 0.326
Gd 2i 0.490 0.971 0.173
Gd 2i 0.011 0.281 0.077
Mn 2i 0.008 0.701 0.424
Mn 2i 0.493 0.050 0.326
Mn 2i 0.509 0.452 0.174
Mn 2i 0.992 0.799 0.076
Sb 1e 0.500 0.500 0.000
Sb 1h 0.500 0.500 0.500
Sb 2i 0.002 0.751 0.250
Sb 2i 0.002 0.251 0.250
Sb 1f 0.500 0.000 0.500
Sb 1d 0.500 0.000 0.000
O 2i 0.711 0.528 0.420
O 2i 0.226 0.450 0.447
O 2i 0.654 0.744 0.004
O 2i 0.829 0.925 0.461
O 2i 0.847 0.507 0.246
O 2i 0.672 0.826 0.289
O 2i 0.140 0.687 0.333
O 2i 0.275 0.301 0.303
O 2i 0.790 0.222 0.330
O 2i 0.362 0.066 0.417
O 2i 0.214 0.279 0.170
O 2i 0.730 0.201 0.196
O 2i 0.156 0.994 0.254
O 2i 0.331 0.676 0.211
O 2i 0.170 0.576 0.039
O 2i 0.639 0.437 0.083
O 2i 0.771 0.050 0.054
O 2i 0.288 0.971 0.080
O 2i 0.862 0.815 0.167
O 2i 0.654 0.244 0.504
Gd has 6 O at 2.23–2.63 Å; Mn has 4 O at 2.00–2.15 Å; Sb has 6 O at 1.94–2.02 Å.
Volume 12.71 Å³/atom. Energy +12.7 meV/atom.

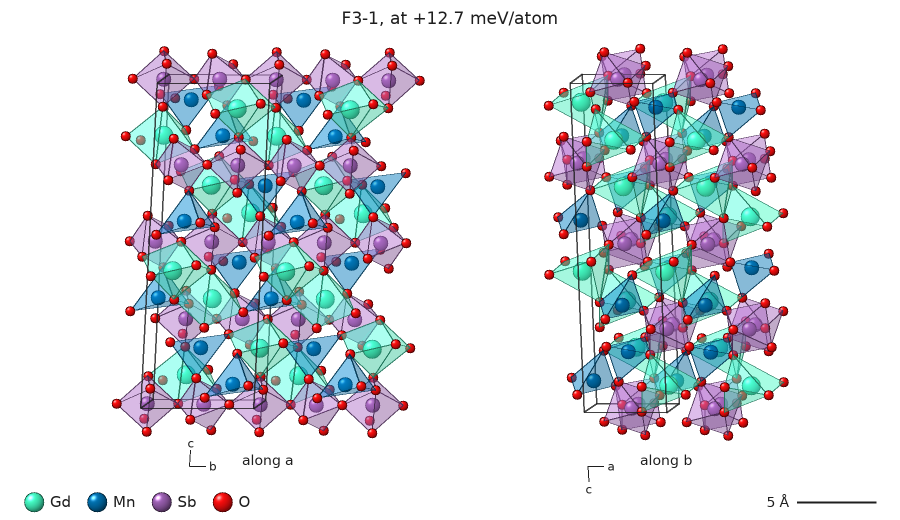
F3-1, at +12.7 meV/atom, seen along a (left) and along b (right), with its conventional cell outlined. Polyhedra are drawn round Gd, Mn and Sb.

The special quasirandom structure of F3, relaxed:
P1; a 5.304, b 7.326, c 20.592, α 87.5, β 89.2, γ 88.7
Gd 0.961 0.767 0.594
Gd 0.009 0.281 0.576
Gd 0.503 0.017 0.677
Gd 0.992 0.180 0.929
Gd 0.458 0.107 0.153
Gd 0.476 0.999 0.329
Gd 0.507 0.504 0.315
Gd 0.991 0.726 0.419
Mn 0.474 0.501 0.678
Mn 0.527 0.434 0.845
Mn 0.494 0.916 0.837
Mn 0.032 0.669 0.922
Mn 0.986 0.305 0.077
Mn 0.999 0.796 0.068
Mn 0.490 0.605 0.145
Mn 0.014 0.222 0.414
Sb 0.522 0.468 0.002
Sb 0.509 0.508 0.498
Sb 0.983 0.721 0.758
Sb 0.017 0.228 0.750
Sb 0.496 0.008 0.499
Sb 0.509 0.959 0.004
Sb 0.009 0.298 0.246
Sb 0.974 0.799 0.242
O 0.187 0.573 0.540
O 0.669 0.472 0.581
O 0.342 0.717 0.998
O 0.258 0.976 0.572
O 0.156 0.471 0.768
O 0.237 0.759 0.687
O 0.749 0.697 0.684
O 0.747 0.290 0.691
O 0.230 0.263 0.664
O 0.737 0.047 0.572
O 0.825 0.233 0.832
O 0.335 0.115 0.777
O 0.871 0.980 0.739
O 0.684 0.677 0.813
O 0.682 0.208 0.015
O 0.757 0.475 0.930
O 0.271 0.414 0.936
O 0.383 0.041 0.920
O 0.837 0.890 0.965
O 0.163 0.775 0.836
O 0.203 0.059 0.048
O 0.630 0.888 0.090
O 0.352 0.262 0.496
O 0.336 0.410 0.082
O 0.160 0.046 0.244
O 0.331 0.392 0.212
O 0.846 0.239 0.165
O 0.654 0.909 0.222
O 0.164 0.779 0.161
O 0.784 0.549 0.061
O 0.762 0.764 0.331
O 0.228 0.739 0.306
O 0.837 0.548 0.234
O 0.727 0.235 0.302
O 0.661 0.759 0.503
O 0.728 0.042 0.426
O 0.246 0.966 0.431
O 0.366 0.575 0.416
O 0.825 0.438 0.453
O 0.197 0.295 0.331
Gd has 6 to 8 O at 2.17–2.67 Å (uncounted ones from 2.68); Mn has 4 to 6 O at 1.99–2.45 Å (uncounted ones from 2.50); Sb has 6 O at 1.91–2.15 Å.
Volume 12.49 Å³/atom. Energy +57.8 meV/atom.

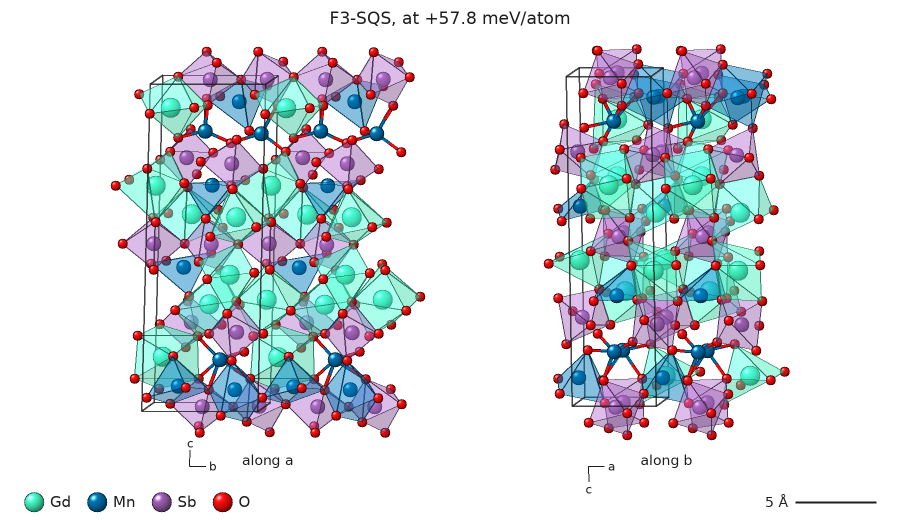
F3-SQS, at +57.8 meV/atom, seen along a (left) and along b (right), with its conventional cell outlined. Polyhedra are drawn round Gd, Mn and Sb where four to nine neighbours enclose it.

## Competing phases

145 phases of these elements were relaxed in the same potential. They are known or predicted structures, some with an element swapped. The lowest mixture of them with the composition GdMnSbO5, by shares of the atoms, with formation energies in eV per atom:
0.0833 of MnO (Fm-3m), -2.0089
0.9167 of Gd3Mn2Sb3O14 (R-3m), -2.5734
The mixture's formation energy is -2.5263 and that of the lowest state of GdMnSbO5 is -2.4937 eV per atom, so the crystal lies 32.7 meV/atom above the mixture at 0 K, without zero-point energy. At 0 K in this potential, GdMnSbO5 is unstable against decomposition into MnO and Gd3Mn2Sb3O14. A competing phase that the list lacks would raise that height.

Other phases, with the space group that each started in, its formation energy in eV per atom and its height in meV per atom above that mixture's plane, which isn't unique, as the mixture has fewer phases than elements:
Gd3SbO7 (C2221) -3.226, 0
Sb (R-3m) 0.000, 0
Gd3Sb5O12 (I-43m) -2.422, +7
Gd3SbO7 (P-1) -3.217, +9
GdMnO3 (Pnma) -2.981, +14
Gd2MnSbO7 (Imma) -2.803, +31
Mn5SbO8 (R-3m) -1.965, +31
Mn3O4 (I41/amd) -2.063, +33
GdMnO3 (P63cm) -2.956, +39
Mn17O18 (P-1) -1.986, +40
Mn3O4 (I41/a) -2.055, +41
Gd2Mn3Sb3O14 (C2/m) -2.334, +44
Sb (Pm-3m) 0.044, +44
Sb (Pmma) 0.044, +44
MnO (P63mc) -1.961, +47
MnSb2O4 (P42/mbc) -1.649, +48
Mn10O11 (P-1) -1.990, +48
Mn9O10 (P-1) -1.992, +49
Mn3O4 (C2/m) -2.041, +55
GdSbO4 (P21/c) -2.642, +57
MnO (I-4m2) -1.950, +59
Mn10O11 (P-1) -1.972, +66
GdMnO3 (C2/c) -2.923, +72
Mn3O4 (Pbcm) -2.018, +78
Gd8Mn7O24 (P-1) -2.956, +79
GdMn2O5 (Pbam) -2.621, +80
Gd2O3 (Ia-3) -3.774, +85
Gd2O3 (C2/m) -3.760, +99
Gd2O3 (P-3m1) -3.755, +104
Mn2Sb2O7 (P3121) -1.808, +113
Gd3MnO6 (Cmc21) -3.313, +114
Sb2O3 (Fd-3m) -1.452, +119
Mn2Sb2O7 (Fd-3m) -1.799, +122
Mn2O3 (Pbca) -2.009, +122
GdMn7O12 (Im-3) -2.224, +123
Sb2O3 (Pccn) -1.446, +125
MnSb2O6 (P321) -1.775, +126
Mn2O3 (Ia-3) -2.004, +126
MnSb2O6 (P42/mnm) -1.765, +136
Sb2O3 (P21/c) -1.424, +147
Gd2Mn2O7 (Fd-3m) -2.810, +151
MnSb2O6 (P-31m) -1.749, +152
Sb2O3 (P212121) -1.416, +155
Gd5Mn2O12 (C2/m) -3.149, +157
GdMnSbO6 (P312) -2.379, +157
Mn2O3 (C2/c) -1.968, +163
GdSb5O12 (R-3m) -1.899, +164
MnSb2O3 (C2/m) -1.377, +165
MnSbO4 (Cmmm) -1.804, +175
SbO2 (C2/c) -1.560, +185
MnSbO4 (I41md) -1.790, +189
SbO2 (Pna21) -1.556, +190
Mn5O8 (C2/m) -1.956, +194
SbO2 (Pnna) -1.551, +195
Sb4O7 (P-1) -1.462, +204
Mn2O3 (R-3c) -1.921, +210
GdSb3O9 (P21/m) -2.032, +221
GdSb3O9 (Cmcm) -2.022, +231
MnSbO2 (R-3m) -1.417, +242
Mn3O5 (P-1) -1.897, +264
Mn3O5 (C2/c) -1.896, +265
MnSbO4 (C2221) -1.708, +271
Mn2SbO6 (P42/mnm) -1.785, +272
Mn6SbO12 (R-3) -1.821, +275
Mn5O8 (F-43m) -1.869, +281
Mn5O8 (R-3m) -1.867, +283
MnSbO (Pmma) -1.048, +291
Mn4O7 (P-1) -1.874, +301
Mn7O12 (Im-3) -1.865, +305
Gd7O12 (R-3) -3.452, +309
MnSb3 (Im-3) -0.017, +333
Sb6O13 (P21/m) -1.457, +335
Sb6O13 (Imm2) -1.457, +335
Mn5O9 (P-1) -1.842, +341
Mn6O11 (P-1) -1.835, +354
Mn7O13 (P-1) -1.826, +366
Mn3SbO8 (P63mc) -1.710, +385
Sb2O5 (C2/c) -1.472, +399
MnSb2 (Pnnm) -0.066, +400
Mn6O11 (P63/mmc) -1.785, +403
Mn15O28 (P-1) -1.775, +419
MnO2 (Pnnm) -1.793, +419
MnO2 (P42/mnm) -1.793, +419
Gd2SbO2 (I4/mmm) -2.912, +423
MnO2 (C2/m) -1.786, +426
MnO2 (Pnma) -1.781, +431
MnSb4O12 (P1) -1.478, +453
GdMnO4 (I41/amd) -2.475, +458
GdO2 (C2/m) -3.187, +465
Gd3SbO3 (C2/m) -3.073, +500
MnSb (P63/mmc) -0.159, +541
Mn27Sb26 (P1) -0.147, +566
Mn14Sb13 (C2/c) -0.136, +590
MnSb (Fm-3m) -0.061, +638
Sb3O8 (P2/c) -1.245, +659
Mn5Sb4 (P-6m2) -0.090, +688
Mn4Sb3 (C2/m) -0.103, +696
Mn5Sb4 (I4/m) -0.071, +706
Mn3Sb2 (C2/m) -0.086, +753
Mn3Sb2 (R-3m) -0.048, +792
Mn2Sb (P4/nmm) -0.085, +848
Gd2Sb5 (P21/m) -0.752, +882
Gd6MnSb15 (Imm2) -0.707, +916
Gd9Sb5O5 (P4/n) -2.402, +996
Mn3Sb (Cmcm) -0.050, +999
GdSb2 (Cmce) -0.871, +1036
Mn3Sb (P63/mmc) -0.003, +1046
Mn3Sb (I-4) 0.043, +1092
Mn8O21 (P-1) -1.143, +1140
MnO3 (Imma) -0.939, +1375
Mn (I-43m) 0.000, +1399
Mn (P4132) 0.033, +1432
Mn (Fm-3m) 0.045, +1444
Mn2O7 (P21/c) -0.839, +1509
GdSb (Fm-3m) -1.301, +1558
GdMn12 (I4/mmm) -0.002, +1729
Gd2Mn17 (R-3m) 0.016, +1870
Gd4Sb3 (I-43d) -1.210, +2058
GdMn5 (P6/mmm) 0.071, +2190
Gd6Mn23 (Fm-3m) 0.001, +2294
Gd2Mn7 (R-3m) 0.054, +2413
Gd5Sb3 (P63/mcm) -1.083, +2492
Gd5Sb3 (Pnma) -1.063, +2511
GdMn3 (R-3m) 0.046, +2525
O2 (C2/m) 0.000, +2619
O2 (P41212) 0.003, +2621
Gd2Sb (I4/mmm) -0.956, +2856
GdMn2 (Fd-3m) 0.042, +2881
Gd7Sb3 (I4/mcm) -0.831, +3172
Gd6MnSb2 (P-62m) -0.619, +3349
Gd3Sb (P42/n) -0.710, +3580
Gd3Mn2 (C2/m) 0.114, +4105
Gd3Mn (Pnma) 0.113, +4752
Gd (P63/mmc) 0.000, +5719
Gd (R-3m) 0.010, +5729
Gd (P63/mmc) 0.014, +5733

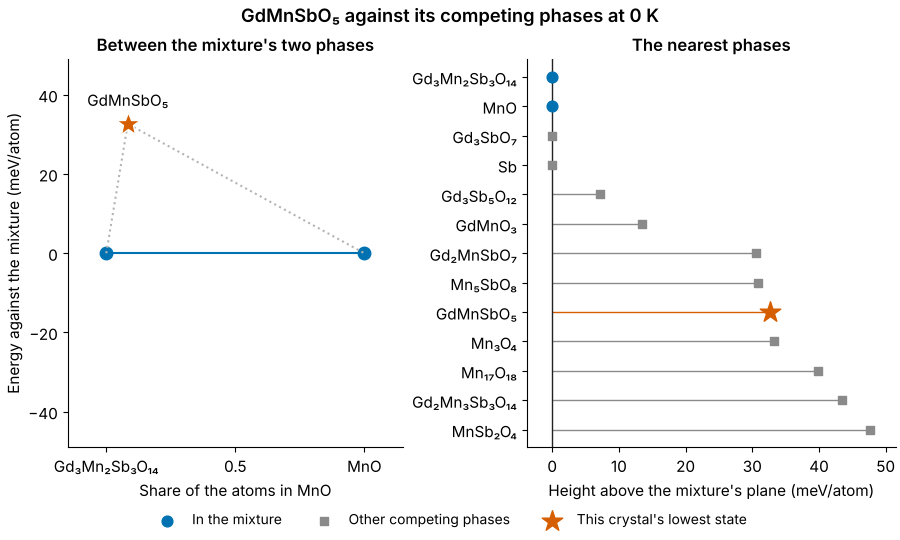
At 0 K the lowest state of GdMnSbO5 lies 32.7 meV/atom above the lowest mixture of the competing phases that were tried, which by shares of the atoms is 92% Gd3Mn2Sb3O14 and 8.3% MnO. On the right, the lowest form of each nearby phase is set against a plane through the mixture's energies. With fewer phases than elements that plane isn't unique, so the other phases' heights depend on its choice.

## The polymorphs against temperature

A polymorph is one ordered structure, or one framework with all its orderings, and states of nearly the same structure count as one. Its free energy is its static energy, with the free energy of its own orderings if it has any, plus harmonic vibrations, which for a framework are interpolated between those of up to three orderings. The symmetry copies of a framework's lowest ordering don't count as entropy in it. Polymorphs don't mix: at each temperature the crystal takes the one of lowest free energy. The harmonic estimate flatters floppy frameworks, above all when hot, and knows nothing of melting. Orderings are worked out for only a few frameworks at most, so any other polymorph has no entropy of mixing, and its free energy is an upper bound.

The polymorphs in order of free energy at 300 K, with the space group (at a tolerance of its own, so it can differ from the other tables') and the volume in Å³/atom of the lowest state, and the energy in meV per atom above the products: static, and then the free energy at 100, 300, 600 and 900 K:
S2, Pna21, 12.04: +33.1; +34.6, +37.0, +41.1, +45.2 (orderings of one framework, which takes in F3 and F1)
S3, P212121, 12.01: +34.4; +35.4, +37.6, +41.2, +44.8
F2, P21/c, 11.99: +32.7; +34.5, +38.1, +43.9, +49.6 (orderings of one framework)
S39, P1, 12.08: +50.7; +51.5, +53.4, +56.2, +59.1
S41, P1, 12.03: +51.0; +51.8, +53.8, +56.8, +59.8
S50, P1, 12.07: +51.9; +52.6, +54.3, +57.0, +59.7
S58, P1, 12.08: +52.8; +53.3, +54.9, +57.4, +59.9
S72, P1, 12.66: +54.3; +54.6, +55.2, +56.1, +57.1
S35, P212121, 11.97: +50.3; +51.9, +55.2, +60.6, +66.0
S49, P-1, 12.81: +51.8; +53.3, +55.6, +59.3, +63.1
S66, P1, 12.07: +54.0; +54.9, +57.2, +60.9, +64.5
S83, P1, 12.03: +55.2; +55.7, +57.7, +60.8, +63.7
S95, P1, 12.11: +55.9; +56.5, +57.8, +59.7, +61.5 (vibrations borrowed from the most alike state)
S60, P1, 11.99: +53.5; +54.9, +58.1, +63.3, +68.4
S125, P21/c, 12.55: +57.9; +58.5, +59.7, +61.7, +63.7
S284, P-1, 12.83: +63.7; +63.9, +63.4, +62.9, +62.4 (vibrations borrowed from the most alike state; soft modes, so its free energy is rough)
Warning, printed by the script: states were filed under a framework by their neighbours' distances. An atom-by-atom test shows that the lowest structure at 300 K isn't an ordering of the framework that it's filed under, so it's a polymorph of its own, and that framework's mixed sites don't describe it. No lowest free energy changes.

Would GdMnSbO5 split into other compounds? At each temperature in K, its lowest polymorph, that polymorph's free energy in meV per atom above the products', so that it splits where this is positive, and the reaction:
0 (static): S1, +32.7; 3 GdMnSbO5 → MnO + Gd3Mn2Sb3O14
100: F2, +34.5; 3 GdMnSbO5 → MnO + Gd3Mn2Sb3O14
200: S2, +35.7; 3 GdMnSbO5 → MnO + Gd3Mn2Sb3O14
300: S2, +37.0; 3 GdMnSbO5 → MnO + Gd3Mn2Sb3O14
450: S2, +39.1; 3 GdMnSbO5 → MnO + Gd3Mn2Sb3O14
600: S2, +41.1; 3 GdMnSbO5 → MnO + Gd3Mn2Sb3O14
750: S3, +43.0; 3 GdMnSbO5 → MnO + Gd3Mn2Sb3O14
900: S3, +44.8; 3 GdMnSbO5 → MnO + Gd3Mn2Sb3O14

In this potential, at 100, 200, 300, 450, 600, 750 and 900 K GdMnSbO5 is unstable, and would split into Gd3Mn2Sb3O14 and MnO. The products are the lowest mixture of the competing phases at each temperature, as ordered harmonic solids or ideal gases at 1 bar. There are no liquids, so a temperature at which a gas appears is rough. They form no solid solutions, which flatters a hot crystal. Nothing here says how fast it would split. Among the products at 0 K, Gd3Mn2Sb3O14 came from a known structure with an element swapped.

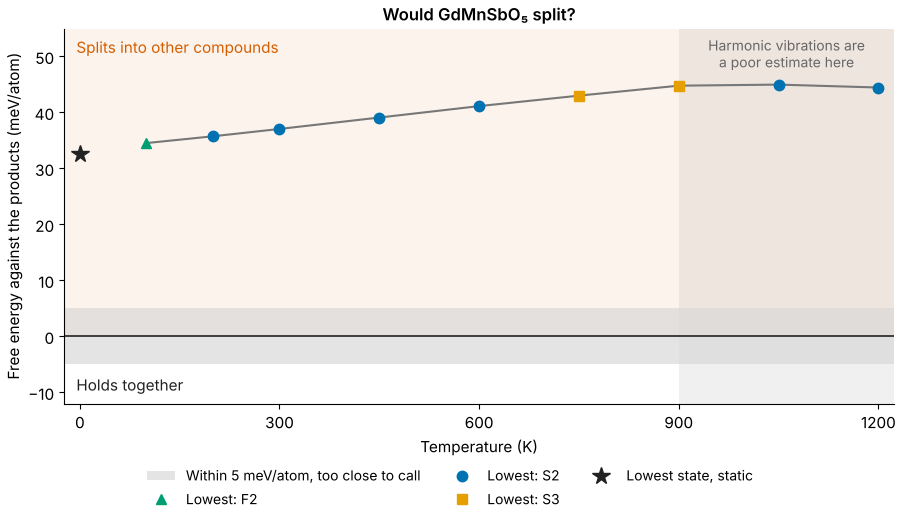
The free energy of the lowest polymorph against the lowest products at each temperature, in the learned potential with harmonic vibrations on both sides. It lies at +37.0 meV/atom at 300 K and +44.8 at 900 K. The products are Gd3Mn2Sb3O14 and MnO at 300 K, and the same at 900 K. They form no solid solutions, and nothing is allowed to melt.
